# Inelastic neutron scattering: Cs2KZn6H12Au3N6O30, polymorph F1

The nominal charges in Cs2KZn6H12Au3N6O30 are Cs +1, K +1, Zn +2, H +1, Au +1, N +5 and O -2.

The phonons here are calculated in the learned interatomic potential that was used for the structure search.

A neutron that creates a phonon loses that phonon's energy, so the scattering at each momentum transfer Q maps the spectrum. For one mode of angular frequency ω and eigenvector e, the strength is |Σ b·exp(−Q·U·Q/2)·(Q·e)/√m|²·(n + 1)·ħ/(2ω). Σ runs over the primitive cell's N atoms, b is the natural element's coherent scattering length in pymatgen's table, U the atom's mean square displacement, m its mass and n the mode's occupation. The dynamical matrix is taken at Q with the atoms' positions in its phases, so e already holds the phase factor through which the atoms interfere. S(Q, E) is the sum of the strengths in an energy bin, averaged over the directions of Q, and divided by N and by the bin's width. Modes under 0.1 THz are left out.

Polymorph F1 is an ensemble of orderings. This covers ordering F1-1 (P1, 60 atoms) and ordering F1-2 (P1, 60 atoms), which stand for 94% and 6% of its weight at 300 K, each for itself and for any uncalculated orderings that are assigned to it.

## Ordering F1-1

The phonons are the learned potential's, from a supercell of 3360 atoms. In each of 40 shells of Q, 0.25 1/Å thick, 100 vectors were drawn at random. The table gives S(Q, E) in thousandths of fm² per meV and atom, averaged over ranges of Q in 1/Å. Empty rows are skipped. Below the optical modes the scattering comes from few of the vectors, and is the least sure. Warming fills the low modes, but its thermal factor also weakens every one-phonon line, so the warm spectrum can lie under the cold one at high energies.

| Energy (meV) | 20 K, Q 0 to 2 | 20 K, Q 2 to 4 | 20 K, Q 4 to 6 | 20 K, Q 6 to 8 | 20 K, Q 8 to 10 | 300 K, Q 2 to 10 |
| --- | --- | --- | --- | --- | --- | --- |
| 0.0 to 2.6 | 6.6 | 41.4 | 120.2 | 214.6 | 206.0 | 492.1 |
| 2.6 to 5.2 | 13.7 | 72.4 | 206.8 | 383.3 | 447.3 | 510.3 |
| 5.2 to 7.7 | 11.3 | 61.4 | 164.6 | 293.8 | 350.8 | 285.0 |
| 7.7 to 10.3 | 10.0 | 50.7 | 136.9 | 234.4 | 290.6 | 172.6 |
| 10.3 to 12.9 | 12.0 | 55.5 | 148.3 | 272.5 | 317.3 | 151.1 |
| 12.9 to 15.5 | 10.0 | 50.2 | 124.0 | 228.3 | 273.3 | 114.3 |
| 15.5 to 18.1 | 7.4 | 40.0 | 100.0 | 177.7 | 217.5 | 80.9 |
| 18.1 to 20.7 | 3.8 | 21.5 | 54.4 | 90.1 | 112.3 | 41.9 |
| 20.7 to 23.2 | 2.1 | 16.6 | 40.4 | 65.3 | 86.0 | 29.5 |
| 23.2 to 25.8 | 1.6 | 17.1 | 41.3 | 66.6 | 84.3 | 30.3 |
| 25.8 to 28.4 | 0.6 | 6.6 | 16.9 | 21.6 | 27.9 | 11.1 |
| 28.4 to 31.0 | 0.3 | 4.2 | 11.0 | 14.2 | 19.3 | 7.1 |
| 31.0 to 33.6 | 0.4 | 4.6 | 12.0 | 14.3 | 21.2 | 6.7 |
| 33.6 to 36.2 | 0.5 | 2.5 | 8.0 | 12.8 | 16.3 | 4.7 |
| 36.2 to 38.7 | 0.4 | 6.4 | 20.6 | 27.1 | 35.3 | 12.8 |
| 38.7 to 41.3 | 0.5 | 4.8 | 15.8 | 23.8 | 30.1 | 9.9 |
| 41.3 to 43.9 | 0.1 | 1.8 | 5.6 | 8.5 | 10.5 | 3.8 |
| 43.9 to 46.5 | 0.0 | 0.2 | 0.7 | 0.7 | 1.2 | 0.4 |
| 46.5 to 49.1 | 0.5 | 7.4 | 18.5 | 21.4 | 31.2 | 11.0 |
| 49.1 to 51.7 | 0.6 | 6.8 | 15.7 | 17.8 | 28.4 | 9.2 |
| 51.7 to 54.2 | 0.5 | 5.5 | 13.8 | 16.1 | 25.0 | 7.9 |
| 54.2 to 56.8 | 0.6 | 6.0 | 15.8 | 19.3 | 29.8 | 8.7 |
| 56.8 to 59.4 | 0.2 | 1.7 | 4.9 | 7.3 | 10.6 | 3.2 |
| 59.4 to 62.0 | 0.2 | 1.6 | 4.8 | 6.2 | 8.4 | 2.5 |
| 62.0 to 64.6 | 0.3 | 2.6 | 6.9 | 10.3 | 13.7 | 4.0 |
| 64.6 to 67.2 | 0.3 | 3.1 | 9.2 | 12.6 | 18.1 | 5.0 |
| 67.2 to 69.7 | 1.0 | 7.3 | 17.5 | 21.8 | 25.5 | 8.4 |
| 69.7 to 72.3 | 0.1 | 1.3 | 4.0 | 5.8 | 7.9 | 2.4 |
| 72.3 to 74.9 | 0.1 | 1.3 | 3.9 | 5.8 | 7.1 | 1.9 |
| 74.9 to 77.5 | 0.2 | 1.1 | 3.8 | 6.1 | 7.1 | 2.0 |
| 77.5 to 80.1 | 1.0 | 5.5 | 8.9 | 9.4 | 7.7 | 2.8 |
| 80.1 to 82.7 | 1.1 | 6.3 | 12.3 | 16.5 | 16.8 | 6.5 |
| 87.8 to 90.4 | 1.4 | 8.7 | 30.6 | 41.2 | 43.3 | 9.9 |
| 90.4 to 93.0 | 1.0 | 5.7 | 14.4 | 19.5 | 19.4 | 5.8 |
| 93.0 to 95.6 | 1.1 | 6.0 | 15.3 | 20.4 | 21.4 | 6.3 |
| 95.6 to 98.1 | 0.4 | 1.9 | 3.8 | 5.0 | 4.5 | 1.7 |
| 98.1 to 100.7 | 0.8 | 4.2 | 8.0 | 10.1 | 10.0 | 4.0 |
| 100.7 to 103.3 | 0.5 | 6.6 | 19.1 | 28.2 | 41.7 | 8.1 |
| 103.3 to 105.9 | 1.2 | 9.5 | 23.3 | 34.2 | 43.1 | 9.9 |
| 105.9 to 108.5 | 1.8 | 11.8 | 23.2 | 27.8 | 27.1 | 9.7 |
| 108.5 to 111.1 | 0.0 | 0.1 | 0.2 | 0.2 | 0.1 | 0.1 |
| 111.1 to 113.6 | 0.8 | 4.1 | 7.4 | 9.2 | 9.0 | 3.1 |
| 113.6 to 116.2 | 0.3 | 1.0 | 2.3 | 2.8 | 2.4 | 1.0 |
| 116.2 to 118.8 | 0.7 | 2.9 | 5.6 | 7.2 | 6.4 | 2.4 |
| 118.8 to 121.4 | 0.7 | 3.8 | 7.0 | 8.5 | 7.3 | 2.7 |
| 121.4 to 124.0 | 1.3 | 7.8 | 14.4 | 17.5 | 17.9 | 6.7 |
| 124.0 to 126.6 | 0.0 | 0.0 | 0.0 | 0.0 | 0.0 | 0.0 |
| 126.6 to 129.1 | 1.2 | 7.8 | 14.9 | 18.0 | 18.7 | 6.5 |
| 129.1 to 131.7 | 1.8 | 7.3 | 14.9 | 19.3 | 19.6 | 7.3 |
| 131.7 to 134.3 | 1.0 | 3.4 | 10.5 | 15.0 | 18.1 | 3.7 |
| 134.3 to 136.9 | 1.4 | 6.9 | 13.4 | 17.1 | 17.9 | 6.7 |
| 142.1 to 144.6 | 0.7 | 3.4 | 6.6 | 8.6 | 8.9 | 3.0 |
| 165.3 to 167.9 | 0.2 | 2.1 | 3.6 | 6.6 | 11.1 | 1.9 |
| 167.9 to 170.5 | 0.2 | 2.9 | 4.5 | 7.9 | 13.4 | 2.2 |
| 170.5 to 173.1 | 0.4 | 5.3 | 7.7 | 13.6 | 23.0 | 3.9 |
| 173.1 to 175.6 | 0.0 | 0.2 | 0.3 | 0.6 | 0.7 | 0.1 |
| 175.6 to 178.2 | 0.1 | 1.6 | 2.5 | 4.6 | 7.5 | 1.4 |
| 178.2 to 180.8 | 0.1 | 1.6 | 2.5 | 4.3 | 8.1 | 1.3 |
| 180.8 to 183.4 | 0.2 | 2.4 | 3.6 | 6.0 | 10.8 | 1.6 |
| 183.4 to 186.0 | 0.1 | 1.0 | 1.4 | 2.5 | 4.1 | 0.6 |
| 186.0 to 188.6 | 0.1 | 1.8 | 2.9 | 5.1 | 9.0 | 1.5 |
| 188.6 to 191.1 | 0.1 | 1.3 | 1.9 | 3.5 | 6.6 | 1.1 |
| 206.6 to 209.2 | 0.6 | 2.6 | 4.3 | 6.0 | 5.5 | 2.1 |
| 392.6 to 395.2 | 0.2 | 1.1 | 2.4 | 3.9 | 4.2 | 1.2 |
| 400.3 to 402.9 | 0.2 | 1.1 | 2.3 | 3.8 | 3.6 | 1.1 |
| 423.6 to 426.2 | 0.2 | 1.0 | 2.2 | 3.9 | 4.0 | 1.0 |
| 426.2 to 428.8 | 0.2 | 1.0 | 2.2 | 4.0 | 4.3 | 1.3 |
| 439.1 to 441.7 | 0.0 | 0.3 | 0.5 | 0.9 | 0.9 | 0.3 |
| 441.7 to 444.3 | 0.1 | 0.8 | 1.6 | 2.5 | 2.6 | 0.9 |
| 444.3 to 446.8 | 0.4 | 1.8 | 4.1 | 7.2 | 7.2 | 2.4 |
| 446.8 to 449.4 | 0.0 | 0.0 | 0.1 | 0.2 | 0.2 | 0.1 |
| 452.0 to 454.6 | 0.4 | 1.7 | 3.9 | 6.4 | 6.2 | 2.1 |
| 454.6 to 457.2 | 0.0 | 0.1 | 0.3 | 0.5 | 0.5 | 0.1 |
| 459.8 to 462.3 | 0.2 | 0.9 | 2.0 | 3.2 | 3.8 | 1.2 |
| 462.3 to 464.9 | 0.2 | 0.9 | 1.9 | 2.9 | 3.3 | 0.9 |
| 467.5 to 470.1 | 0.2 | 0.8 | 1.8 | 3.0 | 2.8 | 0.7 |

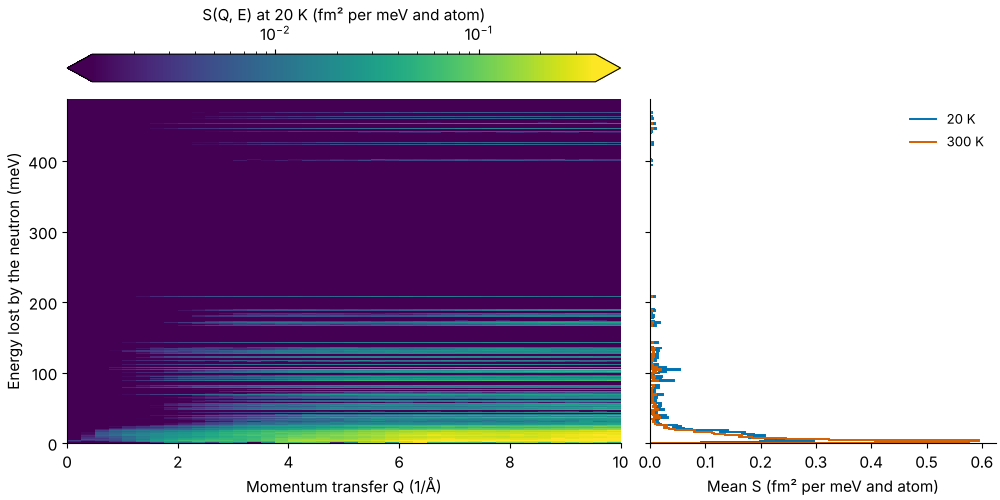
The coherent one-phonon scattering by a powder of ordering F1-1 at 20 K (left, on a logarithmic scale), and its mean over Q from 2 to 10 1/Å at two temperatures (right). The speckle comes from sampling 100 vectors in each shell of Q.

These are the peaks of the mean spectrum at 20 K. A peak is a bin, 1.29 meV wide, that stands over three combined standard errors above the dip between it and any higher one. The search starts after the first bin that lies wholly above 0.1 THz, and at most the ten highest are listed.

| Energy (meV) | THz | S (fm² per meV and atom) | Standard error of S over ten batches of directions |
| --- | --- | --- | --- |
| 3.2 | 0.78 | 0.2963 | ±0.0052 |
| 11.0 | 2.65 | 0.2081 | ±0.0028 |
| 17.4 | 4.22 | 0.1418 | ±0.0014 |
| 23.9 | 5.78 | 0.0556 | ±0.0005 |
| 36.8 | 8.90 | 0.0330 | ±0.0005 |
| 39.4 | 9.52 | 0.0286 | ±0.0004 |
| 88.5 | 21.39 | 0.0436 | ±0.0004 |
| 101.4 | 24.51 | 0.0292 | ±0.0004 |
| 104.0 | 25.14 | 0.0550 | ±0.0008 |
| 107.8 | 26.07 | 0.0284 | ±0.0005 |

## Ordering F1-2

The phonons are the learned potential's, from a supercell of 3180 atoms. In each of 40 shells of Q, 0.25 1/Å thick, 100 vectors were drawn at random. The table gives S(Q, E) in thousandths of fm² per meV and atom, averaged over ranges of Q in 1/Å. Empty rows are skipped. Below the optical modes the scattering comes from few of the vectors, and is the least sure. Warming fills the low modes, but its thermal factor also weakens every one-phonon line, so the warm spectrum can lie under the cold one at high energies.

| Energy (meV) | 20 K, Q 0 to 2 | 20 K, Q 2 to 4 | 20 K, Q 4 to 6 | 20 K, Q 6 to 8 | 20 K, Q 8 to 10 | 300 K, Q 2 to 10 |
| --- | --- | --- | --- | --- | --- | --- |
| 0.0 to 2.6 | 10.4 | 58.0 | 165.6 | 269.8 | 302.3 | 575.1 |
| 2.6 to 5.2 | 12.8 | 71.9 | 196.1 | 353.1 | 417.7 | 435.0 |
| 5.2 to 7.8 | 11.2 | 63.6 | 168.0 | 300.4 | 349.9 | 264.9 |
| 7.8 to 10.3 | 10.6 | 51.6 | 139.3 | 260.0 | 292.4 | 166.9 |
| 10.3 to 12.9 | 11.8 | 56.1 | 148.4 | 265.2 | 310.1 | 136.1 |
| 12.9 to 15.5 | 11.8 | 52.8 | 132.1 | 239.7 | 281.9 | 105.4 |
| 15.5 to 18.1 | 6.7 | 35.8 | 93.2 | 154.5 | 187.5 | 66.3 |
| 18.1 to 20.7 | 3.8 | 24.6 | 58.7 | 98.8 | 125.5 | 41.3 |
| 20.7 to 23.3 | 2.1 | 16.9 | 39.0 | 67.8 | 83.6 | 27.1 |
| 23.3 to 25.9 | 1.3 | 13.7 | 36.1 | 52.5 | 67.4 | 23.3 |
| 25.9 to 28.4 | 0.5 | 6.3 | 16.2 | 22.5 | 30.9 | 10.5 |
| 31.0 to 33.6 | 0.3 | 6.0 | 17.2 | 24.0 | 30.2 | 10.9 |
| 33.6 to 36.2 | 0.6 | 4.4 | 14.3 | 21.3 | 26.7 | 8.6 |
| 36.2 to 38.8 | 0.5 | 5.6 | 14.6 | 20.5 | 27.9 | 8.5 |
| 38.8 to 41.4 | 0.5 | 4.5 | 14.0 | 18.9 | 25.1 | 7.3 |
| 41.4 to 43.9 | 0.2 | 3.0 | 7.4 | 9.2 | 12.6 | 4.3 |
| 43.9 to 46.5 | 0.4 | 5.0 | 12.4 | 15.4 | 21.1 | 6.7 |
| 46.5 to 49.1 | 0.5 | 5.3 | 12.3 | 13.4 | 19.9 | 6.5 |
| 49.1 to 51.7 | 0.6 | 5.8 | 13.6 | 15.4 | 22.1 | 7.3 |
| 51.7 to 54.3 | 0.6 | 6.2 | 15.2 | 18.3 | 28.3 | 8.4 |
| 54.3 to 56.9 | 0.6 | 5.7 | 12.9 | 14.2 | 20.7 | 6.3 |
| 56.9 to 59.5 | 1.0 | 7.9 | 20.0 | 25.0 | 30.8 | 9.6 |
| 59.5 to 62.0 | 0.2 | 1.6 | 4.1 | 6.0 | 9.0 | 2.5 |
| 62.0 to 64.6 | 0.2 | 2.9 | 8.7 | 11.6 | 15.3 | 4.1 |
| 67.2 to 69.8 | 0.3 | 2.5 | 7.5 | 10.8 | 17.1 | 4.2 |
| 69.8 to 72.4 | 0.7 | 5.8 | 14.0 | 18.0 | 20.3 | 6.4 |
| 72.4 to 75.0 | 0.9 | 5.9 | 12.3 | 15.5 | 16.2 | 5.0 |
| 75.0 to 77.6 | 0.6 | 4.4 | 8.9 | 9.9 | 10.0 | 3.3 |
| 80.1 to 82.7 | 0.4 | 1.9 | 3.5 | 4.4 | 4.5 | 1.6 |
| 82.7 to 85.3 | 1.6 | 8.2 | 15.2 | 19.1 | 17.9 | 6.9 |
| 85.3 to 87.9 | 0.4 | 2.5 | 6.4 | 7.6 | 8.4 | 2.3 |
| 87.9 to 90.5 | 0.7 | 3.7 | 19.0 | 25.9 | 29.5 | 4.9 |
| 90.5 to 93.1 | 0.9 | 6.4 | 17.2 | 23.2 | 23.6 | 5.9 |
| 93.1 to 95.6 | 0.2 | 1.2 | 5.7 | 8.6 | 9.9 | 1.9 |
| 98.2 to 100.8 | 0.8 | 4.3 | 8.9 | 10.7 | 9.8 | 3.8 |
| 100.8 to 103.4 | 1.1 | 11.7 | 30.4 | 44.4 | 60.9 | 12.3 |
| 103.4 to 106.0 | 1.7 | 12.9 | 26.6 | 36.1 | 40.0 | 9.9 |
| 106.0 to 108.6 | 1.5 | 8.0 | 15.4 | 18.2 | 17.1 | 6.2 |
| 108.6 to 111.2 | 0.0 | 0.0 | 0.0 | 0.0 | 0.0 | 0.0 |
| 113.7 to 116.3 | 0.8 | 4.0 | 7.7 | 10.2 | 9.2 | 3.3 |
| 118.9 to 121.5 | 1.6 | 7.8 | 13.3 | 15.9 | 14.7 | 5.1 |
| 121.5 to 124.1 | 0.5 | 3.8 | 7.8 | 9.3 | 9.7 | 3.6 |
| 124.1 to 126.7 | 0.7 | 3.9 | 7.3 | 9.1 | 8.9 | 3.3 |
| 126.7 to 129.3 | 2.2 | 9.9 | 20.5 | 26.9 | 25.8 | 9.0 |
| 129.3 to 131.8 | 0.8 | 3.0 | 7.3 | 9.4 | 11.6 | 2.6 |
| 131.8 to 134.4 | 1.3 | 5.0 | 12.3 | 16.1 | 18.3 | 4.9 |
| 134.4 to 137.0 | 0.7 | 3.7 | 6.8 | 8.4 | 9.0 | 3.2 |
| 147.3 to 149.9 | 0.6 | 3.4 | 6.7 | 8.8 | 9.0 | 2.9 |
| 165.4 to 168.0 | 0.2 | 3.2 | 5.2 | 9.2 | 15.9 | 2.5 |
| 168.0 to 170.6 | 0.3 | 3.4 | 5.4 | 9.4 | 15.2 | 2.3 |
| 170.6 to 173.2 | 0.1 | 2.0 | 3.0 | 5.9 | 9.1 | 1.5 |
| 173.2 to 175.8 | 0.1 | 1.5 | 2.3 | 3.8 | 7.2 | 1.3 |
| 175.8 to 178.4 | 0.1 | 1.6 | 2.4 | 4.0 | 6.7 | 1.2 |
| 178.4 to 181.0 | 0.0 | 0.8 | 1.2 | 2.3 | 4.1 | 0.5 |
| 181.0 to 183.5 | 0.2 | 2.4 | 4.0 | 6.7 | 12.6 | 1.8 |
| 183.5 to 186.1 | 0.1 | 1.6 | 2.4 | 3.7 | 7.0 | 0.9 |
| 186.1 to 188.7 | 0.1 | 1.7 | 2.6 | 4.7 | 7.7 | 1.2 |
| 188.7 to 191.3 | 0.0 | 0.0 | 0.0 | 0.0 | 0.0 | 0.0 |
| 191.3 to 193.9 | 0.1 | 1.5 | 2.3 | 3.9 | 7.3 | 1.0 |
| 209.4 to 212.0 | 0.6 | 2.6 | 4.2 | 5.8 | 5.5 | 2.1 |
| 395.5 to 398.1 | 0.0 | 0.0 | 0.1 | 0.2 | 0.2 | 0.1 |
| 398.1 to 400.7 | 0.2 | 1.0 | 2.3 | 3.7 | 3.4 | 1.1 |
| 403.3 to 405.8 | 0.0 | 0.0 | 0.1 | 0.2 | 0.1 | 0.0 |
| 405.8 to 408.4 | 0.4 | 2.1 | 4.5 | 7.7 | 8.4 | 2.2 |
| 436.9 to 439.5 | 0.2 | 1.0 | 2.2 | 3.8 | 4.1 | 1.2 |
| 444.6 to 447.2 | 0.2 | 0.9 | 2.1 | 3.5 | 3.7 | 1.1 |
| 447.2 to 449.8 | 0.2 | 1.0 | 2.1 | 3.5 | 3.4 | 1.1 |
| 449.8 to 452.4 | 0.2 | 0.9 | 2.1 | 3.6 | 3.5 | 1.1 |
| 455.0 to 457.5 | 0.2 | 1.0 | 2.0 | 3.3 | 3.9 | 1.2 |
| 465.3 to 467.9 | 0.2 | 0.9 | 1.9 | 3.3 | 3.0 | 0.7 |
| 467.9 to 470.5 | 0.5 | 2.6 | 5.6 | 9.0 | 9.0 | 2.5 |

These are the peaks of the mean spectrum at 20 K. A peak is a bin, 1.29 meV wide, that stands over three combined standard errors above the dip between it and any higher one. The search starts after the first bin that lies wholly above 0.1 THz, and at most the ten highest are listed. The spectrum is highest at 1.9 meV, with S = 0.3040 ±0.0070, but that bin doesn't pass this test, so the table omits it.

| Energy (meV) | THz | S (fm² per meV and atom) | Standard error of S over ten batches of directions |
| --- | --- | --- | --- |
| 11.0 | 2.66 | 0.1976 | ±0.0013 |
| 20.0 | 4.84 | 0.0990 | ±0.0008 |
| 23.9 | 5.78 | 0.0470 | ±0.0006 |
| 39.4 | 9.53 | 0.0231 | ±0.0003 |
| 57.5 | 13.91 | 0.0243 | ±0.0003 |
| 74.3 | 17.97 | 0.0206 | ±0.0003 |
| 89.8 | 21.72 | 0.0321 | ±0.0003 |
| 102.8 | 24.85 | 0.0431 | ±0.0007 |
| 105.3 | 25.47 | 0.0332 | ±0.0003 |
| 128.6 | 31.10 | 0.0259 | ±0.0006 |

## Limits

As a test, six supercells were drawn from the harmonic phonons' own distribution of displacements, with zero-point motion. This is the rms force that the harmonic constants miss in them, as a share of the whole, at the first of 100, 300 and 600 K where it passes 40%. The test's supercell is smaller than the phonons', and has harmonic constants of its own. A large share need not shift an element's mean frequency much.

| T (K) | All atoms of ordering F1-1 | H | N | O | K | Zn | Cs | Au |
| --- | --- | --- | --- | --- | --- | --- | --- | --- |
| 100 | 40% | 47% | 22% | 42% | 32% | 24% | 32% | 17% |

| T (K) | All atoms of ordering F1-2 | H | N | O | K | Zn | Cs | Au |
| --- | --- | --- | --- | --- | --- | --- | --- | --- |
| 100 | 42% | 47% | 24% | 44% | 37% | 26% | 34% | 19% |

The bars cover the sampling alone. Incoherent scattering, absorption, scattering by several phonons and the modes' widths are left out, as is which Q and E an instrument can reach. For these phonons DFT's structure of ordering F1-2 was relaxed afresh in the learned potential, which changed it by 2.7% in volume and up to 0.63 Å in an atom's place. The phonons are those of the result, which can differ from the search's structure too. In ordering F1-1 40% of the rms force at 100 K isn't harmonic, so its values at that temperature and above are rough. In ordering F1-2 42% of the rms force at 100 K isn't harmonic, so its values at that temperature and above are rough. No separate long-range electric term is added to the phonons, so the splitting of longitudinal from transverse optical modes is missing at Γ and rough near it. Ordinary hydrogen scatters mostly incoherently, so a measured spectrum would follow its own motion instead.
